# Piezoelectricity, polarisation and second harmonics: Ca3Sc2P4O16, polymorph F1

The nominal charges in Ca3Sc2P4O16 are Ca +2, Sc +3, P +5 and O -2.

The state of this polymorph that was run is F1-1.

## Strained cells

The point group 1 has no inversion centre, so a strain can polarise the crystal. The relaxed cell was strained in each of the six ways, in both senses, with the atoms held at their fractional places. Each cell gave its polarisation as a Berry phase, its stress and its forces, in r²SCAN+rVV10 in our DFT code, on a mesh of 6×3×2 k-points. Shears are engineering strains, and a positive stress is a tension. The phases are along the cell's three vectors, in cycles, and only their changes mean anything. For each cell our DFT code printed the axis, the mesh, and the electronic, ionic and total phases, and returned the stress in GPa, as xx, yy, zz, yz, xz and xy, and the forces in eV/Å:

```
strain xx +1%
b1 6×3×2 -0.26382085 183.48424430 183.22042345
b2 6×3×2 0.27583763 169.31261866 169.58845629
b3 6×3×2 -0.28419365 173.25669936 172.97250571
stress 3.1510 0.9040 1.0271 -0.0269 -0.0384 0.1357
O1 -0.09696 -0.00575 -0.00011
O2 -0.00501 -0.01083 0.00737
O3 0.06241 -0.04327 -0.07554
O4 -0.06799 -0.11456 0.02613
O5 -0.05790 -0.04760 0.00778
O6 0.05410 -0.00819 -0.01455
O7 -0.06602 0.03181 -0.04655
O8 -0.01788 -0.01666 -0.01064
O9 -0.02614 -0.01349 -0.06318
O10 -0.22316 0.15412 -0.04995
O11 -0.35938 -0.12599 0.03957
O12 -0.06643 -0.00663 -0.00917
O13 0.08696 0.01749 0.11071
O14 0.52317 -0.08827 -0.01774
O15 0.41908 0.11524 -0.07040
O16 0.13045 0.13063 -0.02071
O17 0.08880 0.00004 0.02587
O18 -0.05119 -0.00353 0.08874
O19 0.10854 -0.04681 -0.11727
O20 0.15184 -0.03500 0.13658
O21 -0.00115 -0.02886 0.01528
O22 0.07416 0.01751 0.10424
O23 -0.05702 0.04025 0.00968
O24 -0.03357 -0.00575 -0.00065
O25 -0.10080 -0.03813 -0.12931
O26 -0.61115 0.09719 0.01156
O27 -0.40456 -0.15969 0.03042
O28 0.01459 0.00743 -0.01418
O29 -0.28777 -0.15972 -0.01474
O30 0.08246 0.03123 -0.10424
O31 0.30361 0.13896 -0.01594
O32 0.45145 0.15670 0.05478
P1 -0.15459 -0.05447 0.20293
P2 -0.18707 -0.27652 0.00553
P3 0.10804 0.20549 -0.13386
P4 -0.26145 0.24880 0.12055
P5 -0.00490 -0.07949 -0.00008
P6 0.34878 -0.19031 0.02065
P7 0.14398 0.24393 -0.07960
P8 0.06029 0.21600 0.05152
Ca1 -0.01653 -0.01777 -0.01350
Ca2 0.05091 -0.00516 0.04616
Ca3 -0.01916 -0.02439 -0.05430
Ca4 0.04665 -0.04963 -0.02551
Ca5 0.02926 -0.02337 0.02599
Ca6 0.01277 -0.04873 -0.03969
Sc1 -0.06925 -0.03418 -0.01243
Sc2 -0.03662 -0.04901 0.02746
Sc3 -0.06679 -0.01718 -0.01181
Sc4 -0.00189 -0.02387 -0.02388

strain xx -1%
b1 6×3×2 -0.25638648 183.48424430 183.22785783
b2 6×3×2 0.26996291 169.31261866 169.58258157
b3 6×3×2 -0.28494764 173.25669936 172.97175172
stress -3.3376 -0.9620 -1.0892 0.0309 0.0427 -0.1490
O1 0.09682 0.00590 0.00281
O2 0.00318 0.01302 -0.00479
O3 -0.06026 0.04127 0.07640
O4 0.06758 0.11842 -0.02626
O5 0.06463 0.04524 -0.00946
O6 -0.05176 0.00861 0.01292
O7 0.06482 -0.03459 0.04642
O8 0.01769 0.01837 0.01116
O9 0.02104 0.01703 0.06159
O10 0.23070 -0.16367 0.05423
O11 0.38981 0.14139 -0.04462
O12 0.06717 0.00639 0.00933
O13 -0.08331 -0.02295 -0.11257
O14 -0.57430 0.09956 0.02069
O15 -0.45746 -0.12898 0.08183
O16 -0.13286 -0.13788 0.02058
O17 -0.08818 0.00051 -0.02505
O18 0.04780 0.00756 -0.09113
O19 -0.10643 0.04509 0.11943
O20 -0.15181 0.03347 -0.14074
O21 0.00064 0.02494 -0.01575
O22 -0.07049 -0.02261 -0.10597
O23 0.05720 -0.03876 -0.00947
O24 0.03356 0.00781 -0.00065
O25 0.10302 0.04236 0.13640
O26 0.66896 -0.10924 -0.01414
O27 0.43495 0.17758 -0.03446
O28 -0.01400 -0.00855 0.01259
O29 0.30952 0.17536 0.01711
O30 -0.07855 -0.03652 0.10485
O31 -0.33190 -0.15500 0.01813
O32 -0.48438 -0.17246 -0.05973
P1 0.18635 0.06623 -0.22657
P2 0.21251 0.30403 -0.00566
P3 -0.13243 -0.22000 0.14533
P4 0.30875 -0.26658 -0.12586
P5 0.02689 0.09387 0.00191
P6 -0.40210 0.20937 -0.02015
P7 -0.16910 -0.26299 0.08664
P8 -0.07761 -0.23304 -0.05503
Ca1 0.01755 0.02042 0.01456
Ca2 -0.05442 0.00627 -0.04989
Ca3 0.02042 0.02561 0.05750
Ca4 -0.05304 0.05407 0.02946
Ca5 -0.03503 0.02564 -0.02572
Ca6 -0.01516 0.05170 0.04098
Sc1 0.07132 0.03609 0.01273
Sc2 0.03567 0.04968 -0.02725
Sc3 0.06712 0.01592 0.01246
Sc4 -0.00105 0.02503 0.02285

strain yy +1%
b1 6×3×2 -0.26311464 183.48424430 183.22112967
b2 6×3×2 0.27322053 169.31261866 169.58583919
b3 6×3×2 -0.28493990 173.25669936 172.97175947
stress 0.9073 3.1983 0.9708 0.0020 -0.0799 -0.0041
O1 -0.07290 -0.08578 0.09669
O2 -0.04801 0.15678 0.10440
O3 0.04524 -0.12485 -0.09556
O4 -0.14774 -0.36765 0.08703
O5 0.08824 -0.59476 0.06881
O6 0.05230 -0.09394 -0.10342
O7 0.00251 0.11443 -0.05916
O8 -0.05516 0.51204 -0.08403
O9 0.01415 0.00374 0.00557
O10 -0.17846 0.22775 -0.05853
O11 -0.04686 -0.06381 0.00576
O12 -0.05780 0.14553 0.15738
O13 -0.00606 -0.00761 0.01441
O14 0.02752 0.03623 -0.00213
O15 0.04618 0.07329 -0.02232
O16 0.20694 0.29933 -0.07050
O17 0.03672 0.01314 0.03564
O18 -0.02547 0.02689 0.02680
O19 0.04899 -0.10360 -0.06911
O20 0.04123 -0.06786 0.03243
O21 0.01841 -0.48681 0.13152
O22 -0.00486 -0.02299 0.00228
O23 -0.15602 0.42752 0.03247
O24 -0.11208 0.42850 -0.03947
O25 0.02750 0.00971 -0.01067
O26 -0.02042 0.00809 -0.00168
O27 -0.06427 -0.09426 0.00816
O28 0.04063 -0.07635 -0.12200
O29 -0.08701 -0.14974 -0.00450
O30 -0.00605 0.01895 -0.00600
O31 0.08193 0.14232 -0.00102
O32 0.10068 0.08029 0.01893
P1 0.00711 0.25999 -0.21252
P2 0.08100 -0.06020 0.04060
P3 0.01688 -0.37541 0.10696
P4 0.15829 0.00244 -0.12557
P5 -0.09111 0.33594 -0.08340
P6 -0.19596 -0.07778 0.09914
P7 0.06304 -0.31981 0.09921
P8 0.13121 -0.30979 -0.06724
Ca1 0.01361 0.02841 0.02752
Ca2 0.03177 -0.00280 0.00344
Ca3 0.01532 0.00525 0.03873
Ca4 -0.03152 0.08418 0.03066
Ca5 0.02575 0.01733 -0.02300
Ca6 0.01420 0.02305 0.03806
Sc1 -0.00343 0.00398 0.03584
Sc2 -0.02544 -0.02580 -0.06484
Sc3 -0.00739 0.02833 0.00964
Sc4 0.00660 -0.00188 -0.03142

strain yy -1%
b1 6×3×2 -0.25721572 183.48424430 183.22702858
b2 6×3×2 0.27261836 169.31261866 169.58523702
b3 6×3×2 -0.28419616 173.25669936 172.97250320
stress -0.9585 -3.4168 -1.0240 0.0041 0.0842 0.0047
O1 0.07461 0.08550 -0.09673
O2 0.05057 -0.16269 -0.10810
O3 -0.04693 0.12724 0.09916
O4 0.16396 0.39060 -0.09033
O5 -0.09843 0.64832 -0.07637
O6 -0.05512 0.08740 0.10469
O7 -0.00458 -0.11468 0.05712
O8 0.06233 -0.56034 0.09208
O9 -0.01668 -0.00295 -0.00693
O10 0.19201 -0.23425 0.06318
O11 0.04802 0.06567 -0.00666
O12 0.06107 -0.14063 -0.16820
O13 0.00728 0.01010 -0.01223
O14 -0.02490 -0.04053 0.00282
O15 -0.04449 -0.07786 0.02458
O16 -0.22697 -0.31016 0.07447
O17 -0.03832 -0.02152 -0.03119
O18 0.02453 -0.02679 -0.02658
O19 -0.04834 0.10468 0.06871
O20 -0.03862 0.06703 -0.03032
O21 -0.02172 0.52904 -0.14375
O22 0.00530 0.02750 0.00060
O23 0.17297 -0.46604 -0.03448
O24 0.12448 -0.47196 0.04198
O25 -0.03069 -0.01129 0.01083
O26 0.01798 -0.00758 0.00097
O27 0.06537 0.09706 -0.01014
O28 -0.04500 0.06687 0.12311
O29 0.09213 0.15589 0.00688
O30 0.00770 -0.01691 0.00258
O31 -0.08274 -0.14958 0.00211
O32 -0.10183 -0.07758 -0.01858
P1 -0.00534 -0.30075 0.23090
P2 -0.09047 0.07220 -0.04800
P3 -0.02085 0.42976 -0.11945
P4 -0.17486 -0.01166 0.14040
P5 0.10343 -0.38603 0.09294
P6 0.21226 0.09439 -0.10835
P7 -0.07257 0.36895 -0.10895
P8 -0.15052 0.35195 0.07562
Ca1 -0.01618 -0.03345 -0.03180
Ca2 -0.03347 0.00412 -0.00587
Ca3 -0.01536 -0.00679 -0.03967
Ca4 0.03462 -0.09316 -0.03283
Ca5 -0.02615 -0.01900 0.02628
Ca6 -0.01543 -0.02683 -0.04226
Sc1 -0.00008 -0.00864 -0.03776
Sc2 0.02707 0.02111 0.07148
Sc3 0.00526 -0.03043 -0.00922
Sc4 -0.00639 0.00470 0.03120

strain zz +1%
b1 6×3×2 -0.25452404 183.48424430 183.22972026
b2 6×3×2 0.27007361 169.31261866 169.58269227
b3 6×3×2 -0.28462801 173.25669936 172.97207135
stress 1.0267 0.9694 3.1873 0.0725 0.0282 -0.1802
O1 -0.13258 -0.11661 0.29634
O2 -0.03204 0.14724 0.24100
O3 0.11431 -0.18090 -0.33329
O4 0.02094 -0.04825 0.06976
O5 0.03336 -0.02133 0.01972
O6 0.06395 -0.15080 -0.27103
O7 -0.11992 0.13466 -0.40555
O8 -0.04731 0.00415 -0.06351
O9 -0.14303 0.04815 -0.43124
O10 0.01503 0.04910 -0.02333
O11 -0.01823 0.01932 -0.04442
O12 -0.03573 0.15988 0.22713
O13 0.13803 -0.02799 0.29647
O14 -0.00657 -0.00584 0.03556
O15 0.03388 -0.00005 0.05656
O16 -0.01015 0.04973 -0.02473
O17 0.11969 -0.12974 0.44085
O18 -0.14103 0.09824 0.34945
O19 0.13939 -0.15079 -0.25802
O20 0.17170 -0.11470 0.30678
O21 0.03132 -0.04896 0.04963
O22 0.14400 -0.00535 0.36473
O23 -0.05291 -0.00943 0.00340
O24 -0.05363 0.00950 -0.02559
O25 -0.14828 0.00149 -0.30140
O26 0.01874 0.01068 0.01592
O27 0.00094 0.02433 -0.05722
O28 0.04505 -0.15815 -0.33174
O29 0.00397 0.02573 0.08313
O30 0.14511 0.00270 -0.35755
O31 0.03770 0.01945 -0.01459
O32 -0.02011 0.00471 0.01946
P1 0.19398 -0.16939 -0.01222
P2 0.07698 0.29452 -0.02742
P3 -0.18266 0.17795 0.05229
P4 0.14995 -0.22791 0.08238
P5 0.27486 -0.17834 0.05539
P6 -0.14368 0.26001 -0.12373
P7 -0.24361 0.09199 0.00159
P8 -0.24759 0.07570 -0.04022
Ca1 -0.01544 0.02994 0.00566
Ca2 0.01288 0.00858 0.02497
Ca3 -0.01161 -0.00440 0.00525
Ca4 0.01501 0.01332 -0.01366
Ca5 -0.01486 0.01280 -0.01788
Ca6 -0.00443 -0.01382 -0.00527
Sc1 -0.04342 -0.02515 0.05854
Sc2 -0.05921 -0.00725 0.09181
Sc3 -0.05690 -0.00345 -0.08099
Sc4 -0.01591 0.02474 0.01079

strain zz -1%
b1 6×3×2 -0.26568187 183.48424430 183.21856243
b2 6×3×2 0.27571745 169.31261866 169.58833612
b3 6×3×2 -0.28450652 173.25669936 172.97219284
stress -1.0900 -1.0256 -3.3955 -0.0791 -0.0371 0.1971
O1 0.14456 0.12531 -0.31604
O2 0.03310 -0.15785 -0.25234
O3 -0.12392 0.19782 0.34955
O4 -0.02486 0.04783 -0.07455
O5 -0.03362 0.02034 -0.01952
O6 -0.06655 0.16209 0.28766
O7 0.13380 -0.14353 0.43613
O8 0.04832 -0.00110 0.07095
O9 0.15733 -0.05012 0.45934
O10 -0.01960 -0.04868 0.02580
O11 0.01016 -0.02420 0.05228
O12 0.03751 -0.17409 -0.23349
O13 -0.15189 0.02807 -0.31810
O14 0.01055 0.00375 -0.03780
O15 -0.02857 0.00265 -0.06453
O16 0.01350 -0.04996 0.02386
O17 -0.13065 0.14246 -0.47598
O18 0.15241 -0.10504 -0.36955
O19 -0.14868 0.16541 0.26643
O20 -0.18422 0.12642 -0.31984
O21 -0.03198 0.04735 -0.04857
O22 -0.16038 0.00421 -0.39331
O23 0.05385 0.01408 -0.00542
O24 0.05489 -0.00644 0.02839
O25 0.16192 -0.00019 0.31891
O26 -0.02591 -0.00903 -0.01898
O27 -0.00945 -0.02796 0.06373
O28 -0.04863 0.17337 0.35557
O29 -0.01034 -0.02949 -0.09050
O30 -0.16016 -0.00383 0.38363
O31 -0.03315 -0.01789 0.01473
O32 0.02621 -0.00308 -0.02113
P1 -0.21403 0.18287 0.00824
P2 -0.08448 -0.32391 0.02657
P3 0.20679 -0.19293 -0.05632
P4 -0.16494 0.25288 -0.09664
P5 -0.30293 0.18962 -0.06182
P6 0.15896 -0.28668 0.14281
P7 0.27208 -0.10133 0.00553
P8 0.27498 -0.08334 0.03737
Ca1 0.01800 -0.03627 -0.00590
Ca2 -0.01108 -0.00880 -0.03009
Ca3 0.01313 0.00460 -0.00445
Ca4 -0.01730 -0.01681 0.01500
Ca5 0.01606 -0.01308 0.01945
Ca6 0.00310 0.01563 0.00550
Sc1 0.04537 0.02570 -0.05742
Sc2 0.06397 0.00924 -0.09706
Sc3 0.05982 0.00187 0.08627
Sc4 0.01694 -0.02794 -0.01437

strain yz +2%
b1 6×3×2 -0.25575226 183.48424430 183.22849204
b2 6×3×2 0.27189279 169.31261866 169.58451145
b3 6×3×2 -0.28694197 173.25669936 172.96975739
stress -0.0840 -0.0503 0.0945 2.4170 -0.3692 -0.1576
O1 0.17105 0.30701 -0.37319
O2 -0.11431 0.27151 0.36545
O3 0.13676 -0.27270 -0.38636
O4 0.05362 0.17795 -0.17138
O5 -0.00136 0.15933 -0.16459
O6 0.11527 -0.30550 -0.35378
O7 0.10824 -0.23687 0.33396
O8 0.02654 -0.23173 0.15639
O9 0.07045 -0.07201 0.09587
O10 0.10965 -0.14619 0.15160
O11 0.02706 0.03740 0.04110
O12 -0.08215 0.36765 0.42256
O13 -0.03848 0.11300 -0.02407
O14 -0.00376 -0.01789 -0.01292
O15 -0.05221 -0.05612 0.01178
O16 -0.09104 -0.16462 0.17334
O17 -0.13364 0.18917 -0.34077
O18 -0.14282 0.11692 0.22397
O19 0.16160 -0.20321 -0.36732
O20 -0.17888 0.15927 -0.28858
O21 -0.02770 0.30253 -0.19065
O22 -0.03273 0.10069 -0.01864
O23 -0.04414 0.11155 0.07044
O24 0.06120 -0.12069 0.09632
O25 0.00124 -0.07829 -0.00904
O26 0.01281 0.00869 0.03101
O27 0.01327 0.02757 0.00356
O28 0.04049 -0.32583 -0.41324
O29 -0.01836 -0.01568 -0.00194
O30 0.02181 -0.09584 0.00315
O31 0.00128 -0.00328 0.08200
O32 0.03722 0.05557 0.02486
P1 0.23018 -0.46407 -0.35088
P2 -0.25719 0.04826 0.72006
P3 -0.12449 0.24846 0.25822
P4 -0.06355 -0.24554 -0.52542
P5 0.11592 -0.18056 -0.34233
P6 0.08355 0.16528 0.61131
P7 -0.18692 0.24135 0.18758
P8 0.20615 -0.17895 0.14604
Ca1 -0.00475 0.06344 0.07373
Ca2 -0.01972 -0.00979 0.00159
Ca3 0.04974 0.09677 -0.07352
Ca4 -0.00258 0.05164 0.04389
Ca5 -0.03183 -0.06280 0.02421
Ca6 0.00201 0.09899 -0.03136
Sc1 -0.16837 0.15034 -0.01313
Sc2 0.00977 -0.11477 -0.05071
Sc3 -0.05470 0.05700 0.03686
Sc4 0.00876 -0.12442 0.11293

strain yz -2%
b1 6×3×2 -0.26447417 183.48424430 183.21977014
b2 6×3×2 0.27392445 169.31261866 169.58654311
b3 6×3×2 -0.28221204 173.25669936 172.97448732
stress 0.0314 -0.0470 -0.2092 -2.4332 0.3811 0.1696
O1 -0.15277 -0.29553 0.35032
O2 0.12505 -0.28971 -0.39290
O3 -0.15134 0.28952 0.41510
O4 -0.05362 -0.17044 0.16780
O5 -0.00376 -0.15494 0.16733
O6 -0.13036 0.33115 0.38619
O7 -0.09881 0.22788 -0.31499
O8 -0.02066 0.22540 -0.15523
O9 -0.07085 0.06819 -0.09723
O10 -0.10658 0.14007 -0.14941
O11 -0.03172 -0.04046 -0.04023
O12 0.09272 -0.40711 -0.46072
O13 0.03758 -0.10969 0.02386
O14 0.00647 0.01164 0.01608
O15 0.05366 0.05807 -0.01760
O16 0.08962 0.15589 -0.17182
O17 0.12303 -0.18484 0.31848
O18 0.14927 -0.11750 -0.23054
O19 -0.17475 0.21268 0.38007
O20 0.16858 -0.15563 0.28323
O21 0.02550 -0.29024 0.19274
O22 0.03216 -0.09599 0.02029
O23 0.05311 -0.10475 -0.06317
O24 -0.05217 0.12403 -0.10028
O25 -0.00351 0.07332 0.01186
O26 -0.01473 -0.00682 -0.02987
O27 -0.01934 -0.03171 -0.00333
O28 -0.04603 0.34710 0.45455
O29 0.01494 0.01161 -0.00009
O30 -0.02177 0.09966 -0.00703
O31 0.00350 0.00799 -0.08278
O32 -0.03822 -0.05334 -0.02318
P1 -0.24513 0.47057 0.38612
P2 0.24371 -0.09631 -0.73079
P3 0.13843 -0.25464 -0.28514
P4 0.04586 0.29060 0.54126
P5 -0.12490 0.17697 0.35388
P6 -0.06205 -0.20700 -0.62347
P7 0.20023 -0.23970 -0.20302
P8 -0.19882 0.18539 -0.13932
Ca1 0.00814 -0.06067 -0.07905
Ca2 0.01749 0.01340 -0.00390
Ca3 -0.05362 -0.09776 0.06548
Ca4 0.00527 -0.04760 -0.03914
Ca5 0.03417 0.06260 -0.01747
Ca6 -0.00054 -0.10496 0.02158
Sc1 0.16522 -0.14408 -0.00206
Sc2 -0.00540 0.12007 0.05881
Sc3 0.05594 -0.06233 -0.03774
Sc4 -0.00822 0.11994 -0.11358

strain xz +2%
b1 6×3×2 -0.25639861 183.48424430 183.22784569
b2 6×3×2 0.27575598 169.31261866 169.58837464
b3 6×3×2 -0.28097940 173.25669936 172.97571996
stress -0.1429 -0.1915 -0.0098 -0.3733 2.5785 -0.0660
O1 0.10287 0.18410 -0.33473
O2 0.10045 -0.12150 -0.13225
O3 -0.20025 0.13682 0.27968
O4 0.05784 0.05091 -0.01572
O5 0.01884 -0.00316 0.04766
O6 -0.10794 0.10219 0.13690
O7 -0.18986 0.10722 -0.29045
O8 -0.02780 0.01401 -0.07612
O9 -0.25093 0.08899 -0.36690
O10 -0.11479 0.09543 -0.08448
O11 0.13584 0.04345 -0.09469
O12 0.04083 -0.09849 -0.08399
O13 0.27619 -0.05120 0.39011
O14 -0.05541 0.01141 0.07913
O15 -0.19835 -0.08224 0.11069
O16 -0.05095 -0.08222 0.04806
O17 0.13937 -0.12104 0.27384
O18 0.29505 -0.14846 -0.38688
O19 -0.30623 0.17017 0.39253
O20 0.33030 -0.16455 0.43568
O21 0.04790 -0.05673 0.04792
O22 0.27906 -0.02169 0.41607
O23 0.02128 -0.06984 -0.09435
O24 -0.00069 0.06835 -0.07551
O25 -0.36660 0.01002 -0.41732
O26 0.02325 0.00234 -0.09339
O27 0.08016 0.03243 -0.03626
O28 -0.08635 0.04678 0.10080
O29 -0.05528 -0.04119 -0.03010
O30 -0.30069 0.01434 0.45956
O31 -0.03739 -0.01381 0.10318
O32 0.11208 0.03624 0.06758
P1 0.46669 0.29885 0.50552
P2 -0.01355 -0.24180 0.17090
P3 -0.34643 -0.13894 -0.47724
P4 0.25573 -0.06010 0.31967
P5 -0.01394 0.13719 0.70806
P6 0.05602 0.08165 -0.30149
P7 -0.18311 -0.23093 -0.65705
P8 0.16884 0.23770 -0.67013
Ca1 -0.03529 0.01586 0.00877
Ca2 0.12368 -0.00714 0.04292
Ca3 -0.11929 0.06592 0.00141
Ca4 -0.03596 -0.01082 0.04997
Ca5 0.05540 -0.01984 -0.03582
Ca6 -0.09773 -0.00053 -0.00860
Sc1 -0.01291 -0.21033 -0.07980
Sc2 0.08817 0.02020 -0.14335
Sc3 -0.05457 -0.05637 -0.16376
Sc4 -0.01363 -0.01965 -0.04622

strain xz -2%
b1 6×3×2 -0.26405553 183.48424430 183.22018877
b2 6×3×2 0.26997211 169.31261866 169.58259077
b3 6×3×2 -0.28815214 173.25669936 172.96854722
stress 0.0186 0.1367 -0.1405 0.3767 -2.5978 0.0787
O1 -0.09770 -0.18012 0.33118
O2 -0.10591 0.11835 0.13321
O3 0.19247 -0.12773 -0.26592
O4 -0.06878 -0.05508 0.01440
O5 -0.01765 0.00272 -0.04789
O6 0.10715 -0.10023 -0.13797
O7 0.19748 -0.11566 0.30659
O8 0.02810 -0.01187 0.07688
O9 0.26429 -0.09236 0.40088
O10 0.10740 -0.09695 0.07937
O11 -0.12822 -0.04528 0.09935
O12 -0.03845 0.09650 0.08634
O13 -0.29423 0.05284 -0.42489
O14 0.06185 -0.01128 -0.09101
O15 0.18555 0.08181 -0.11567
O16 0.05930 0.07986 -0.05563
O17 -0.14474 0.12645 -0.28287
O18 -0.27460 0.13598 0.35500
O19 0.28928 -0.15488 -0.36902
O20 -0.35537 0.17917 -0.46492
O21 -0.04776 0.05493 -0.04765
O22 -0.29870 0.02217 -0.45405
O23 -0.01950 0.07184 0.09252
O24 0.00169 -0.06596 0.07600
O25 0.39330 -0.00851 0.45596
O26 -0.02979 -0.00519 0.09242
O27 -0.08080 -0.03575 0.04528
O28 0.08838 -0.04759 -0.10309
O29 0.05013 0.03801 0.01903
O30 0.27730 -0.01431 -0.42118
O31 0.04131 0.01567 -0.10418
O32 -0.10240 -0.03737 -0.06122
P1 -0.49162 -0.27532 -0.54477
P2 0.00941 0.24352 -0.16295
P3 0.36686 0.11716 0.50852
P4 -0.26605 0.06358 -0.34032
P5 -0.03796 -0.10785 -0.71086
P6 -0.04936 -0.08400 0.30941
P7 0.21577 0.20911 0.67344
P8 -0.12678 -0.26013 0.66318
Ca1 0.03593 -0.01990 -0.01073
Ca2 -0.12631 0.00273 -0.05962
Ca3 0.12146 -0.05948 0.01670
Ca4 0.03729 0.00808 -0.05176
Ca5 -0.05440 0.01983 0.02834
Ca6 0.10226 0.00632 0.02343
Sc1 0.02307 0.21260 0.08048
Sc2 -0.08439 -0.01662 0.13826
Sc3 0.06551 0.05501 0.17200
Sc4 0.01887 0.01519 0.04994

strain xy +2%
b1 6×3×2 -0.24976042 183.48424430 183.23448388
b2 6×3×2 0.26900023 169.31261866 169.58161890
b3 6×3×2 -0.28219793 173.25669936 172.97450143
stress 0.2214 -0.0605 -0.4049 -0.1590 -0.0687 2.3311
O1 -0.06792 -0.15634 0.12570
O2 0.04147 -0.11249 -0.07882
O3 -0.13050 0.12055 0.15502
O4 -0.30345 -0.34317 0.04240
O5 -0.20224 0.18791 -0.01029
O6 -0.07836 0.08222 0.12816
O7 0.11928 -0.04030 0.12295
O8 0.06929 -0.10346 0.03724
O9 -0.01072 -0.02795 0.05017
O10 0.38646 -0.48255 0.08540
O11 -0.31162 -0.17809 0.05468
O12 0.04759 -0.12142 -0.11134
O13 0.03907 0.07139 -0.05484
O14 -0.24992 0.16116 0.00235
O15 0.29496 0.19022 -0.08304
O16 0.33441 0.42420 -0.08225
O17 -0.04913 0.07042 -0.14493
O18 0.04255 -0.10197 -0.13443
O19 -0.13738 0.12648 0.14875
O20 -0.10533 0.12545 -0.16089
O21 -0.13516 0.03844 -0.01941
O22 0.05290 0.05901 -0.03524
O23 0.15069 -0.33304 -0.04856
O24 0.08836 -0.21751 0.04161
O25 -0.06578 -0.00907 -0.00263
O26 0.26946 -0.16830 -0.00190
O27 -0.37658 -0.21651 0.02104
O28 -0.03188 0.10073 0.02195
O29 -0.38682 -0.27433 -0.04006
O30 0.07498 0.05059 0.00239
O31 0.38448 0.24733 -0.02264
O32 0.33674 0.30132 0.03515
P1 -0.16846 0.02499 0.21553
P2 -0.60262 0.15270 -0.14904
P3 0.43032 0.00674 -0.13425
P4 0.53912 0.29284 -0.02675
P5 -0.23664 -0.16009 0.15468
P6 -0.41960 -0.26242 0.07362
P7 0.50237 0.13238 -0.18707
P8 0.48794 0.29529 0.23230
Ca1 -0.01612 0.03237 -0.01728
Ca2 0.00555 0.07299 -0.04874
Ca3 -0.05259 0.01324 0.05046
Ca4 -0.09694 -0.06778 0.02419
Ca5 -0.04906 0.04687 -0.01373
Ca6 -0.11328 0.03665 -0.00165
Sc1 -0.08189 -0.00029 -0.22394
Sc2 -0.09876 -0.03579 0.00103
Sc3 -0.05346 -0.03408 -0.02844
Sc4 -0.06580 -0.01750 0.03539

strain xy -2%
b1 6×3×2 -0.27033199 183.48424430 183.21391231
b2 6×3×2 0.27685418 169.31261866 169.58947285
b3 6×3×2 -0.28696998 173.25669936 172.96972938
stress -0.3482 -0.0438 0.3492 0.1682 0.0762 -2.3550
O1 0.07365 0.15442 -0.12524
O2 -0.04724 0.11245 0.07898
O3 0.13558 -0.12196 -0.15244
O4 0.32178 0.37678 -0.04659
O5 0.20067 -0.17816 0.00893
O6 0.07809 -0.08185 -0.12781
O7 -0.12424 0.03610 -0.12348
O8 -0.06964 0.10691 -0.03592
O9 0.00039 0.02771 -0.05536
O10 -0.34624 0.45127 -0.07729
O11 0.33560 0.18733 -0.06118
O12 -0.04373 0.12190 0.10961
O13 -0.03063 -0.07217 0.05902
O14 0.23481 -0.16270 -0.00033
O15 -0.30460 -0.19634 0.09012
O16 -0.35822 -0.45802 0.09016
O17 0.04853 -0.07556 0.14688
O18 -0.05047 0.10412 0.13415
O19 0.14420 -0.12572 -0.14356
O20 0.10979 -0.12718 0.15635
O21 0.13902 -0.03964 0.01548
O22 -0.04304 -0.06322 0.03868
O23 -0.14610 0.31895 0.04582
O24 -0.08851 0.21426 -0.04167
O25 0.05498 0.00744 0.00005
O26 -0.25400 0.16853 0.00051
O27 0.40712 0.22827 -0.02519
O28 0.03247 -0.09881 -0.02024
O29 0.42265 0.29418 0.04481
O30 -0.06418 -0.05601 -0.00717
O31 -0.41165 -0.26734 0.02510
O32 -0.37572 -0.31659 -0.03644
P1 0.17701 -0.02080 -0.21618
P2 0.60064 -0.10076 0.14879
P3 -0.45402 -0.01720 0.13377
P4 -0.55374 -0.32942 0.02919
P5 0.26112 0.16737 -0.14727
P6 0.43707 0.29576 -0.08003
P7 -0.53139 -0.14642 0.18214
P8 -0.52502 -0.30717 -0.22612
Ca1 0.01531 -0.03177 0.01328
Ca2 -0.00908 -0.07621 0.04830
Ca3 0.05278 -0.01304 -0.05132
Ca4 0.10027 0.07535 -0.02258
Ca5 0.03688 -0.04335 0.01570
Ca6 0.10517 -0.02761 -0.00247
Sc1 0.09195 0.00595 0.21902
Sc2 0.09811 0.04100 0.00155
Sc3 0.05356 0.03755 0.02494
Sc4 0.06218 0.02142 -0.03550
```

A change of one cycle is a polarisation of one electron's charge times that vector over the volume. For the strain xz the phases change by 0.00766, 0.00578, 0.00717 over 4%. Multiplying by the unstrained vectors, dividing by 632.61 Å³ and by the strain, and taking 1 e/Å² as 16.022 C/m² gives 0.026, 0.036, 0.068 C/m² along x, y and z. Here and below a 3×6 matrix has the polarisation along x, y and z as rows and the strains xx, yy, zz, yz, xz and xy as columns. With the atoms held, and averaged over the symmetry, the piezoelectric tensor e in C/m² is:

```
-0.043  -0.037   0.066   0.026   0.026   0.062
 0.065   0.006  -0.062  -0.014   0.036  -0.039
 0.014  -0.014  -0.002  -0.045   0.068   0.045
```

Real atoms don't stay put. The strain's forces on them, Λ, shift them by Φ⁻¹Λ, where Φ is the force constants, and the Born charges turn those shifts into a polarisation. The shifts, in Å for a strain of 1, are the following for one atom of each site, along x, y and z:

| Site | xx | yy | zz | yz | xz | xy |
| --- | --- | --- | --- | --- | --- | --- |
| O1 | -2.86 1.27 -0.45 | -1.34 0.88 -0.32 | -1.88 0.97 -0.12 | 0.76 1.11 0.40 | -0.16 0.61 -0.77 | 0.87 -2.16 -0.79 |
| O2 | -0.01 1.93 -0.52 | 0.43 3.36 -1.09 | 0.43 0.83 0.69 | -0.69 -0.12 0.07 | 1.23 1.07 0.34 | 0.55 -1.69 0.73 |
| O3 | -0.65 -0.46 0.08 | -0.36 -1.99 0.20 | 0.01 -1.28 -0.12 | 0.50 -0.04 -0.25 | -0.82 -0.84 0.37 | -0.98 0.37 0.29 |
| O4 | 0.16 -0.80 -0.64 | 0.97 -2.87 -0.93 | -0.81 -0.14 0.72 | -0.28 0.64 -0.81 | 0.16 0.06 -0.28 | 0.40 -0.70 -0.69 |
| O5 | 0.40 -0.18 -0.43 | 0.60 -1.55 1.36 | 0.99 -0.16 -0.21 | 0.54 0.05 -2.43 | -0.23 -0.07 0.02 | -1.53 0.75 0.49 |
| O6 | 0.58 -0.89 -0.01 | 1.43 -0.93 0.23 | 0.64 -0.14 -0.15 | 0.84 -0.16 -0.26 | -0.45 0.45 -0.27 | -0.48 0.44 0.12 |
| O7 | -1.89 0.89 0.62 | -0.94 1.16 1.56 | -1.01 -0.38 -1.07 | 0.16 0.40 0.43 | -0.64 0.32 -0.23 | 1.48 -0.53 -0.56 |
| O8 | -2.03 0.30 -1.68 | -0.78 0.37 -1.26 | -1.05 -0.21 -1.92 | -0.20 -0.04 0.74 | -0.07 0.02 -1.44 | -0.16 -0.22 0.78 |
| O9 | 0.86 -0.10 -0.61 | 0.17 -1.94 -0.75 | 0.67 -0.59 -1.95 | 0.97 0.50 -1.07 | 0.00 0.90 0.10 | -0.64 0.62 0.55 |
| O10 | 1.22 2.71 -0.22 | -0.01 1.33 -1.33 | 1.23 2.23 -0.45 | 0.13 -0.48 0.33 | 0.71 1.25 -0.44 | -1.70 -3.28 -0.96 |
| O11 | -2.31 0.05 -0.29 | -0.33 -1.17 0.06 | -0.89 0.44 -0.23 | 0.71 -0.35 0.15 | -0.36 0.69 -0.53 | -0.54 -0.68 0.73 |
| O12 | -2.00 -0.21 0.73 | -1.97 -1.31 2.00 | -1.41 0.44 0.44 | -0.32 0.40 1.01 | 0.55 -0.05 -0.05 | 0.32 -0.63 -0.38 |
| O13 | -1.32 1.79 -0.03 | -0.39 0.12 -0.17 | -1.09 1.42 1.23 | 0.76 0.87 -0.03 | -0.21 0.68 0.30 | 0.00 0.10 0.24 |
| O14 | 0.69 1.90 0.13 | 0.19 1.47 0.32 | -0.98 -0.02 0.66 | -0.17 0.44 0.27 | 0.01 0.09 -0.17 | 0.87 0.47 -0.04 |
| O15 | 3.56 0.57 2.73 | 1.09 1.04 0.47 | 1.78 -0.47 2.08 | -0.30 0.27 -0.06 | 0.37 -0.49 0.72 | 0.37 1.23 0.03 |
| O16 | -1.14 -0.31 -0.79 | 0.58 1.20 -1.10 | -0.17 0.32 -0.15 | 0.10 -0.45 1.77 | 0.10 0.02 0.66 | 0.76 0.74 -0.12 |
| O17 | 0.63 -0.15 -0.07 | 0.36 1.07 0.12 | 0.51 0.56 1.56 | -0.50 -0.66 0.20 | 0.54 -0.64 -0.10 | -0.14 0.56 -0.13 |
| O18 | 1.51 0.39 0.00 | -1.58 -0.44 -1.10 | 0.45 -0.29 0.14 | -0.61 -1.02 -0.77 | 0.12 -0.67 0.23 | -0.13 0.86 0.49 |
| O19 | -0.45 -0.76 -0.55 | 0.54 -0.98 0.23 | 0.21 -1.12 0.20 | 0.01 -0.67 -0.19 | -2.05 -1.58 0.58 | 0.55 0.25 -0.38 |
| O20 | 2.61 -0.03 0.69 | 0.06 0.35 0.00 | 2.03 -0.08 0.16 | -1.09 0.59 -0.12 | 1.60 0.28 0.78 | -1.07 0.45 -0.05 |
| O21 | 0.26 1.26 1.66 | 0.25 0.61 1.98 | -0.31 0.25 0.97 | 0.23 0.07 -1.09 | -0.25 0.53 1.54 | 0.82 -0.54 -1.09 |
| O22 | -1.19 -1.10 -0.30 | 0.48 0.32 -0.11 | -1.65 -1.12 2.01 | 0.33 0.73 0.01 | -1.24 -0.84 0.53 | 2.20 1.05 -0.59 |
| O23 | -1.26 -0.95 2.56 | -2.70 0.25 0.22 | 0.30 -0.64 0.51 | -0.67 0.08 -0.70 | 0.40 -0.53 -0.33 | 0.01 -0.09 -0.09 |
| O24 | -0.60 -0.35 -0.63 | -1.66 0.12 -0.30 | 0.33 -0.51 -0.32 | -0.15 -0.40 0.13 | 0.14 -0.37 -0.78 | 0.08 -0.71 -0.34 |
| O25 | 2.98 0.89 -1.08 | 1.36 0.12 -0.34 | 1.89 0.91 -1.35 | -0.23 -0.75 -0.48 | -0.15 0.54 0.43 | 0.04 -0.42 0.32 |
| O26 | -2.24 -2.78 -0.23 | 0.48 -0.24 -1.02 | 0.11 -0.43 0.24 | 0.09 -0.64 0.23 | 0.11 0.19 -0.41 | 0.32 0.48 0.06 |
| O27 | -2.44 0.02 -1.10 | 0.83 -2.26 0.23 | -1.16 0.40 -0.95 | 0.22 -0.41 0.24 | -1.83 0.78 -0.22 | 1.48 -1.48 0.57 |
| O28 | -2.31 1.09 -0.66 | 1.47 0.25 -0.34 | -1.28 1.38 -2.02 | 1.03 -0.85 0.37 | -1.74 0.41 -0.41 | 4.75 -0.20 -0.01 |
| O29 | 0.79 -1.58 0.66 | 0.29 -2.28 -0.13 | 0.71 -0.62 0.84 | -0.82 -0.11 -0.16 | 1.25 -0.96 -0.19 | -1.07 -0.14 -0.06 |
| O30 | 0.94 1.41 0.99 | -0.55 0.84 0.15 | -0.18 -0.32 -1.70 | -0.68 -1.25 -0.13 | 0.71 -0.24 0.70 | -0.13 0.20 0.08 |
| O31 | 2.28 -0.08 -0.58 | -0.92 1.19 -0.01 | 0.50 0.12 -0.80 | 0.23 0.39 0.81 | 0.04 -0.05 1.57 | 0.06 0.58 0.08 |
| O32 | 2.37 -2.57 0.49 | -0.02 1.13 0.52 | 0.89 -1.37 0.19 | 0.16 0.83 -0.09 | 0.87 -0.94 -0.06 | -1.87 4.11 0.87 |
| P1 | 1.54 1.06 0.84 | 0.81 1.32 0.12 | 0.90 0.16 0.54 | -0.21 -0.19 -0.57 | 0.51 0.43 0.90 | 0.44 -0.26 -0.04 |
| P2 | -0.23 0.59 -0.07 | 0.06 0.70 -0.36 | -0.05 1.04 -0.55 | 0.40 0.09 0.38 | 0.14 0.40 -0.41 | -0.06 -0.46 -0.21 |
| P3 | -1.42 0.54 -0.63 | -0.37 -0.89 -0.25 | -0.81 0.10 -0.23 | 0.43 0.18 0.32 | -0.33 0.11 -0.48 | -0.23 -0.13 0.60 |
| P4 | -1.08 0.57 0.27 | -0.33 -0.60 0.76 | -1.03 -0.17 0.13 | -0.19 0.46 0.02 | 0.07 0.10 -0.11 | 1.07 -0.28 -0.45 |
| P5 | 1.13 -0.03 -0.49 | -0.33 -0.45 -0.29 | 0.57 -0.42 -0.77 | 0.35 -0.05 -1.06 | 0.03 0.10 0.71 | -0.76 0.65 0.51 |
| P6 | -0.52 -1.07 -0.23 | 0.58 0.32 -0.44 | 0.13 0.26 0.33 | 0.13 -0.47 0.62 | 0.06 0.00 -0.11 | 0.00 0.44 -0.04 |
| P7 | -0.98 -0.34 -0.79 | 0.24 -0.83 0.11 | -0.58 -0.55 0.31 | 0.04 -0.16 0.17 | -1.32 -0.55 -0.18 | 1.37 -0.19 -0.06 |
| P8 | 0.83 -0.14 1.45 | -0.68 -0.32 0.13 | 0.62 -0.47 -0.04 | -0.74 -0.23 -0.21 | 0.98 -0.38 0.09 | -0.48 0.21 -0.18 |
| Ca1 | 1.91 0.75 0.19 | 1.30 0.76 1.07 | 1.05 1.20 0.20 | -0.43 0.27 0.71 | 0.64 0.43 0.28 | -0.73 -0.95 -0.25 |
| Ca2 | 1.78 -0.52 0.52 | 1.71 -1.01 -0.14 | 0.86 -0.47 0.34 | -0.02 0.28 0.04 | 1.62 -0.73 -0.24 | -0.37 0.98 0.13 |
| Ca3 | -1.15 -0.36 -1.30 | 0.07 -0.03 -0.23 | -0.52 -0.61 -0.13 | 0.30 1.25 0.37 | -0.94 0.92 -0.46 | -0.08 0.56 0.17 |
| Ca4 | 1.72 -0.60 -0.47 | -0.31 1.18 1.65 | 0.93 0.28 0.18 | 0.73 0.37 0.82 | -0.31 0.09 0.72 | -1.62 -0.32 -0.18 |
| Ca5 | 0.01 -1.49 0.07 | 1.00 0.56 -1.30 | -0.15 -0.47 -0.08 | -0.43 -1.32 0.52 | 0.00 -0.49 -0.21 | -0.14 0.60 -0.25 |
| Ca6 | 1.84 -1.81 -0.05 | -0.60 0.07 0.36 | 1.04 -0.67 0.14 | -0.34 1.20 -0.23 | 0.34 -0.38 -0.32 | -3.55 0.17 -0.05 |
| Sc1 | -1.78 0.60 -0.78 | -0.42 0.54 -0.01 | -1.46 0.26 -0.32 | -0.74 0.48 0.11 | -0.17 -0.27 -0.78 | 0.43 -0.85 -0.45 |
| Sc2 | -1.46 -0.38 0.48 | -0.52 -0.79 -0.37 | -1.35 0.13 0.78 | 0.44 -0.14 -0.23 | 0.56 0.30 -0.96 | -0.89 -0.16 0.62 |
| Sc3 | 0.40 -0.26 0.25 | -0.67 0.58 0.19 | 0.11 -0.09 -0.23 | -0.66 -0.66 -0.42 | 0.03 -0.44 -0.57 | -0.65 0.17 -0.17 |
| Sc4 | 0.31 -0.27 0.28 | 0.42 -0.34 -0.37 | -0.06 0.15 0.29 | -0.14 -0.33 0.13 | -0.65 -0.25 -0.07 | 0.79 0.02 0.16 |

They add this to e, in C/m²:

```
 0.205   0.165  -0.118  -0.128   0.152  -0.474
-0.295  -0.023   0.008   0.035  -0.074   0.019
 0.004   0.010   0.085   0.134  -0.306  -0.032
```

So the whole tensor is:

```
 0.162   0.128  -0.052  -0.102   0.178  -0.412
-0.230  -0.017  -0.053   0.021  -0.038  -0.021
 0.019  -0.004   0.082   0.089  -0.238   0.013
```

Its largest entry has a size of 0.41 ± 0.01 C/m². Worked out again, it changes by 0.009 with every frequency raised by 0.05%, as the tests moved the first frozen mode, with its noise added in quadrature; by 0.002 with the Born charges raised by the program's estimate of their error. In quadrature those give 0.009. With the field's response in HSE06 instead it is 0.41 C/m², which the error bar leaves out.

The same shifts lower the elastic constants by ΛᵀΦ⁻¹Λ/V, from a mean of 328.1 GPa for C₁₁, C₂₂ and C₃₃ with the atoms held to 142.6. At zero field, in GPa, they are:

```
130.4   50.5   51.2    5.0  -14.4    4.9
 50.5  147.1   62.3    7.8   -8.2    2.6
 51.2   62.3  150.2    1.1  -10.7    6.2
  5.0    7.8    1.1   52.2    2.4   -1.1
-14.4   -8.2  -10.7    2.4   54.9   -0.7
  4.9    2.6    6.2   -1.1   -0.7   39.0
```

The response to a stress is d = e C⁻¹, in pC/N:

```
  2.06    1.02   -0.74   -2.68    3.78  -10.79
 -2.13    0.48    0.10    0.57   -1.18   -0.32
 -0.48   -0.46    0.56    2.02   -4.51    0.31
```

Over all directions, the largest longitudinal coefficient, the charge on two faces for a force across them, is 6.5 ± 0.2 pC/N, along (0.85, -0.51, 0.13). Worked out again, it changes by 0.19 with every frequency raised by 0.05%, as the tests moved the first frozen mode, with its noise added in quadrature; by 0.04 with the Born charges raised by the program's estimate of their error. In quadrature those give 0.20. With the field's response in HSE06 instead it is 6.5 pC/N, which the error bar leaves out. The strained cells' mesh, cutoff and step weren't tested, and aren't in these error bars. In Kelvin's form, which doubles the shear constants, the lowest eigenvalue of the elastic constants is 75.6 GPa.

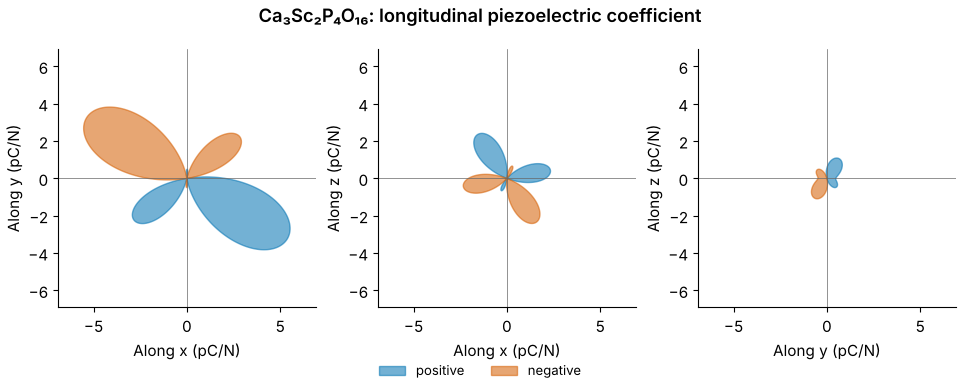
The longitudinal piezoelectric coefficient of polymorph F1 of Ca3Sc2P4O16 in the three Cartesian planes. The distance from the centre is its size along that direction, and the colour its sign. A plane that looks empty has almost none.

## Polarisation

The point group 1 is polar. A polarisation has a meaning only against a non-polar reference, and the nearest centrosymmetric arrangement that was found in this cell needs an atom to move by 1.37 Å, so none is given.

## Second harmonics

Third-order perturbation theory in r²SCAN gives the electrons' static second-order susceptibility, half of which is the second-harmonic tensor. In pm/V, with the harmonic's polarisation as rows and the pump's pairs xx, yy, zz, yz, xz and xy as columns, it returned the susceptibility:

```
 1.6091   0.6230  -1.6138  -1.0578  -0.8326  -1.6500
-1.6500   2.1915   0.4521   0.4927  -1.0578   0.6230
-0.8326   0.4927   0.4458   0.4521  -1.6138  -1.0578
```

Halved and averaged over the symmetry, that is:

```
 0.805   0.311  -0.807  -0.529  -0.416  -0.825
-0.825   1.096   0.226   0.246  -0.529   0.311
-0.416   0.246   0.223   0.226  -0.807  -0.529
```

The largest static second-harmonic coefficient is d₂₂ = 1.0958 ± 0.0004 pm/V, and the root mean square for a powder is 1.03. That error bar is the program's own estimate, and leaves out the cutoff and the relaxation's tolerance, which can matter more. These are the limits at long wavelength. The indices' dispersion, which decides whether the phases can be matched, isn't included.

The error bars are numerical, and rounded up. They leave out the functional's own error, which is usually the larger, and all effects of temperature.

These are this log's own runs. The modes and the unstrained crystal's tensors are from those of the earlier logs, whose wall times name their builds.

```
Our DFT code, r²SCAN+rVV10, the stress and forces of a strained cell: 50 atoms (P1 at rest), 6×3×2 k-points, 500 eV, 18 s (median of 12 runs) on one NVIDIA H100 GPU
```

## Limits

All values are at 0 K, for a single domain.
